# Local structure and the atoms' vibrations: AcV9Sn2, polymorph S11

AcV9Sn2 is treated as an alloy, with no charges.

The potential here is PET-OMat (pet-omat-s v1.0.0), an open one that learned PBE and covers these elements. It has no spin–orbit coupling, and no bar covers that. Ac is given a mass of 227.03, and the heat and damage of radioactive decay are left out.

Total scattering and X-ray absorption fine structure see distances between atoms, blurred by vibration. Neighbours tend to move together, so the blur is less than their separate motions would give. For two atoms joined by the unit vector d, the mean square relative displacement is σ² = d·U₁·d + d·U₂·d − 2⟨(d·u₁)(d·u₂)⟩, where U is an atom's own mean square displacement and the last term is summed over all the phonons with their phases.

## Polymorph S11

The phonons are PET-OMat's, from a supercell of 276 atoms and a mesh of 16×18×4 wave vectors. Distances are those of its static structure, with no thermal expansion.

### Near contacts

Each row is a set of contacts that symmetry makes equal, in the first shell of its two elements. Two elements are listed if their shortest distance is within 1.25 times the larger of their nearest-neighbour distances. A shell ends at the widest gap in their distances that begins within 1.35 times the shortest. σ² is in Å². The last column is the share of the two atoms' separate motion at 300 K that their moving together removes.

| Pair | Length (Å) | In the primitive cell | σ² at 20 K | σ² at 100 K | σ² at 200 K | σ² at 300 K | σ² at 450 K | σ² at 600 K | Correlation |
| --- | --- | --- | --- | --- | --- | --- | --- | --- | --- |
| V–V | 2.239 | 1 | 0.0025 | 0.0028 | 0.0037 | 0.0050 | 0.0070 | 0.0092 | 66% |
| V–V | 2.241 | 1 | 0.0025 | 0.0027 | 0.0037 | 0.0049 | 0.0070 | 0.0091 | 66% |
| V–V | 2.426 | 1 | 0.0028 | 0.0033 | 0.0047 | 0.0064 | 0.0092 | 0.0121 | 45% |
| V–V | 2.429 | 1 | 0.0028 | 0.0033 | 0.0047 | 0.0064 | 0.0092 | 0.0121 | 45% |
| V–V | 2.569 | 1 | 0.0031 | 0.0035 | 0.0051 | 0.0071 | 0.0102 | 0.0134 | 46% |
| V–V | 2.570 | 1 | 0.0031 | 0.0036 | 0.0051 | 0.0071 | 0.0102 | 0.0134 | 46% |
| V–V | 2.571 | 2 | 0.0031 | 0.0036 | 0.0051 | 0.0071 | 0.0102 | 0.0134 | 46% |
| V–V | 2.571 | 1 | 0.0031 | 0.0036 | 0.0052 | 0.0071 | 0.0102 | 0.0134 | 46% |
| V–V | 2.572 | 1 | 0.0031 | 0.0036 | 0.0051 | 0.0071 | 0.0102 | 0.0134 | 46% |
| V–V | 2.578 | 1 | 0.0036 | 0.0043 | 0.0065 | 0.0092 | 0.0133 | 0.0176 | 41% |
| V–V | 2.580 | 1 | 0.0036 | 0.0043 | 0.0065 | 0.0091 | 0.0132 | 0.0174 | 42% |
| V–V | 2.647 | 1 | 0.0030 | 0.0034 | 0.0049 | 0.0067 | 0.0096 | 0.0126 | 43% |
| V–V | 2.647 | 1 | 0.0030 | 0.0034 | 0.0049 | 0.0067 | 0.0096 | 0.0126 | 43% |
| V–V | 2.648 | 1 | 0.0030 | 0.0034 | 0.0049 | 0.0067 | 0.0096 | 0.0126 | 43% |
| V–V | 2.648 | 1 | 0.0030 | 0.0034 | 0.0049 | 0.0067 | 0.0096 | 0.0126 | 43% |
| V–V | 2.649 | 1 | 0.0030 | 0.0034 | 0.0049 | 0.0067 | 0.0096 | 0.0126 | 43% |
| V–V | 2.651 | 1 | 0.0030 | 0.0034 | 0.0049 | 0.0067 | 0.0096 | 0.0126 | 43% |
| V–V | 2.653 | 1 | 0.0030 | 0.0034 | 0.0048 | 0.0065 | 0.0094 | 0.0123 | 41% |
| V–V | 2.654 | 2 | 0.0030 | 0.0033 | 0.0048 | 0.0065 | 0.0093 | 0.0123 | 41% |
| V–V | 2.655 | 2 | 0.0030 | 0.0034 | 0.0048 | 0.0065 | 0.0094 | 0.0123 | 41% |
| V–V | 2.657 | 1 | 0.0030 | 0.0033 | 0.0048 | 0.0065 | 0.0094 | 0.0123 | 41% |
| V–V | 2.703 | 1 | 0.0035 | 0.0042 | 0.0064 | 0.0090 | 0.0130 | 0.0172 | 31% |
| V–V | 2.704 | 1 | 0.0035 | 0.0042 | 0.0064 | 0.0090 | 0.0131 | 0.0173 | 30% |
| V–V | 2.705 | 1 | 0.0035 | 0.0042 | 0.0064 | 0.0090 | 0.0131 | 0.0172 | 31% |
| V–V | 2.706 | 1 | 0.0035 | 0.0042 | 0.0064 | 0.0090 | 0.0131 | 0.0172 | 31% |
| V–V | 2.707 | 1 | 0.0035 | 0.0042 | 0.0064 | 0.0090 | 0.0130 | 0.0172 | 31% |
| V–V | 2.707 | 1 | 0.0035 | 0.0042 | 0.0064 | 0.0090 | 0.0131 | 0.0172 | 31% |
| V–Sn | 2.715 | 1 | 0.0020 | 0.0022 | 0.0031 | 0.0042 | 0.0060 | 0.0079 | 62% |
| V–Sn | 2.716 | 1 | 0.0020 | 0.0022 | 0.0031 | 0.0042 | 0.0060 | 0.0079 | 62% |
| V–Sn | 2.827 | 2 | 0.0026 | 0.0031 | 0.0048 | 0.0068 | 0.0098 | 0.0130 | 54% |
| V–Sn | 2.828 | 1 | 0.0026 | 0.0031 | 0.0048 | 0.0068 | 0.0099 | 0.0130 | 54% |
| V–Sn | 2.828 | 1 | 0.0026 | 0.0031 | 0.0048 | 0.0068 | 0.0099 | 0.0131 | 54% |
| V–Sn | 2.829 | 1 | 0.0026 | 0.0032 | 0.0049 | 0.0068 | 0.0099 | 0.0131 | 54% |
| V–Sn | 2.830 | 1 | 0.0026 | 0.0031 | 0.0048 | 0.0068 | 0.0099 | 0.0131 | 54% |
| V–Sn | 3.070 | 1 | 0.0031 | 0.0042 | 0.0070 | 0.0100 | 0.0147 | 0.0194 | 31% |
| V–Sn | 3.070 | 1 | 0.0031 | 0.0043 | 0.0070 | 0.0100 | 0.0148 | 0.0195 | 30% |
| V–Sn | 3.071 | 1 | 0.0031 | 0.0043 | 0.0070 | 0.0101 | 0.0149 | 0.0197 | 30% |
| V–Sn | 3.073 | 1 | 0.0031 | 0.0043 | 0.0070 | 0.0101 | 0.0149 | 0.0197 | 30% |
| V–Sn | 3.073 | 2 | 0.0031 | 0.0043 | 0.0070 | 0.0101 | 0.0148 | 0.0196 | 30% |
| Ac–V | 3.552 | 1 | 0.0030 | 0.0050 | 0.0087 | 0.0127 | 0.0187 | 0.0249 | 20% |
| Ac–V | 3.556 | 1 | 0.0030 | 0.0050 | 0.0087 | 0.0126 | 0.0186 | 0.0247 | 21% |
| Ac–Sn | 3.401 | 1 | 0.0020 | 0.0032 | 0.0057 | 0.0084 | 0.0124 | 0.0164 | 44% |
| Ac–Sn | 3.402 | 1 | 0.0020 | 0.0032 | 0.0057 | 0.0084 | 0.0124 | 0.0165 | 44% |
| Ac–Sn | 3.404 | 1 | 0.0020 | 0.0032 | 0.0057 | 0.0084 | 0.0125 | 0.0165 | 44% |
| Ac–Sn | 3.404 | 1 | 0.0020 | 0.0032 | 0.0057 | 0.0084 | 0.0124 | 0.0165 | 44% |
| Ac–Sn | 3.408 | 1 | 0.0020 | 0.0032 | 0.0057 | 0.0084 | 0.0125 | 0.0165 | 44% |
| Ac–Sn | 3.409 | 1 | 0.0020 | 0.0032 | 0.0058 | 0.0084 | 0.0125 | 0.0166 | 44% |

Where a shell is narrow, a measurement sees its thermal σ² and the static variance of its lengths added together. By kind, and split at any gap of over 0.2 Å, these are:

| Pair | Contacts in the primitive cell | Mean length (Å) | Static variance (Å²) | Thermal σ² at 20 K (Å²) | At 300 K | Range of lengths (Å) | Range of σ² at 300 K |
| --- | --- | --- | --- | --- | --- | --- | --- |
| V–V | 30 | 2.599 | 0.0141 | 0.0031 | 0.0072 | 2.239 to 2.707 | 0.0049 to 0.0092 |
| V–Sn from 2.71 Å | 8 | 2.800 | 0.0024 | 0.0024 | 0.0062 | 2.715 to 2.830 | 0.0042 to 0.0068 |
| V–Sn from 3.07 Å | 6 | 3.072 | 0.0000 | 0.0031 | 0.0101 | 3.070 to 3.073 | 0.0100 to 0.0101 |
| Ac–V | 2 | 3.554 | 0.0000 | 0.0030 | 0.0126 | 3.552 to 3.556 | 0.0126 to 0.0127 |
| Ac–Sn | 6 | 3.405 | 0.0000 | 0.0020 | 0.0084 | 3.401 to 3.409 | 0.0084 to 0.0084 |

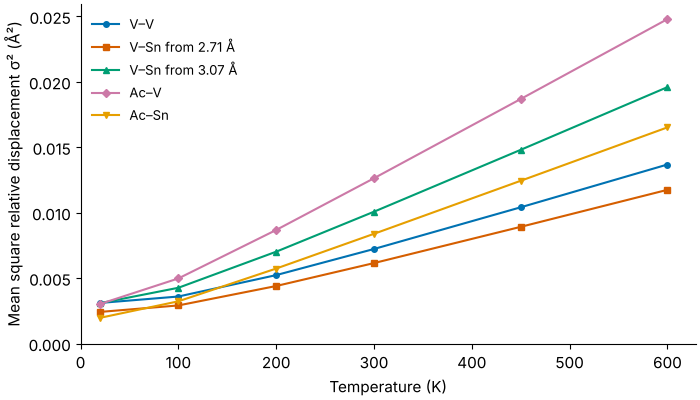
The mean σ² of each kind of near contact in S11. A stiff bond has a small value that rises slowly.

### Pair distribution

Every pair within 13.5 Å adds a Gaussian of variance σ² at its distance. With ρᵢⱼ(r) the pairs of two elements per Å and per atom, each counted from both of its atoms, ρ the atoms per Å³ and w an element's weight, G(r) = Σ wᵢ·wⱼ·ρᵢⱼ(r)/(⟨w⟩²·r) − 4πr·ρ. Here ρ = 1/18.264. For X-rays w is taken as the atomic number. At 300 K, in 1/Å²:

| r (Å) | X-rays |
| --- | --- |
| 1.20 | −0.83 |
| 1.30 | −0.89 |
| 1.40 | −0.96 |
| 1.50 | −1.03 |
| 1.60 | −1.10 |
| 1.70 | −1.17 |
| 1.80 | −1.24 |
| 1.90 | −1.31 |
| 2.00 | −1.37 |
| 2.10 | −1.38 |
| 2.20 | −1.15 |
| 2.30 | −1.20 |
| 2.40 | −1.11 |
| 2.50 | −0.25 |
| 2.60 | 1.47 |
| 2.70 | 2.16 |
| 2.80 | 1.43 |
| 2.90 | 1.06 |
| 3.00 | 1.26 |
| 3.10 | 0.51 |
| 3.20 | −0.80 |
| 3.30 | 0.73 |
| 3.40 | 3.15 |
| 3.50 | 1.11 |
| 3.60 | −1.40 |
| 3.70 | −2.25 |
| 3.80 | −2.43 |
| 3.90 | −2.24 |
| 4.00 | −2.08 |
| 4.10 | −1.85 |
| 4.20 | 0.00 |
| 4.30 | 3.95 |
| 4.40 | 4.60 |
| 4.50 | 0.82 |
| 4.60 | −1.32 |
| 4.70 | −1.35 |
| 4.80 | −1.02 |
| 4.90 | −0.18 |
| 5.00 | 1.46 |
| 5.10 | 2.91 |
| 5.20 | 2.37 |
| 5.30 | 0.69 |
| 5.40 | −0.11 |
| 5.50 | 1.00 |
| 5.60 | 2.06 |
| 5.70 | 0.25 |
| 5.80 | −2.14 |
| 5.90 | −3.10 |
| 6.00 | −3.14 |
| 6.10 | −2.81 |
| 6.20 | −2.60 |
| 6.30 | −2.00 |
| 6.40 | −1.13 |
| 6.50 | −1.28 |
| 6.60 | −0.85 |
| 6.70 | 1.62 |
| 6.80 | 3.04 |
| 6.90 | 2.52 |
| 7.00 | 2.30 |
| 7.10 | 1.91 |
| 7.20 | 0.38 |
| 7.30 | −0.81 |
| 7.40 | −0.81 |
| 7.50 | 0.81 |
| 7.60 | 2.13 |
| 7.70 | 1.90 |
| 7.80 | 1.36 |
| 7.90 | 0.76 |
| 8.00 | −0.36 |

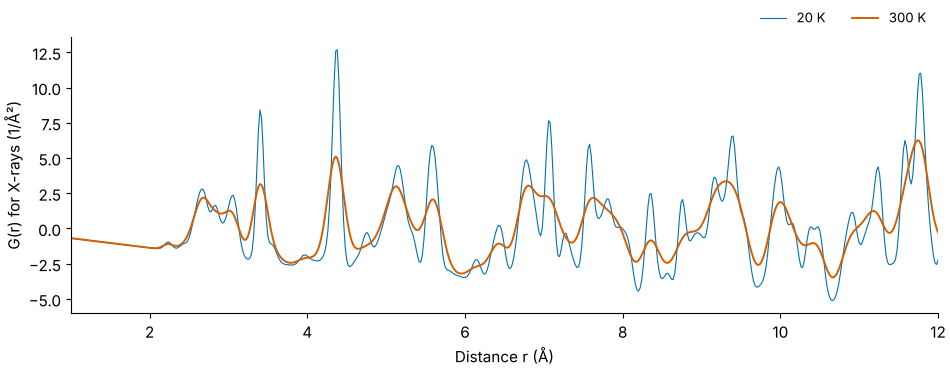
The reduced pair distribution function of S11 at 20 and 300 K, weighted for X-rays. The peaks' widths come from harmonic vibration alone, with no instrument's blur.

### Kinetic energies and isotopes

An atom's kinetic energy K is half of its share of every mode's energy, and its mean force constant is its mass times its mean square angular frequency. K exceeds the classical 3kT/2 by an amount that, when hot, goes as the force constant over the mass, so among one element's sites the stiffest draws the heavy isotopes most. Modes too soft to count elsewhere are given their classical energy here. For a nominal isotope one unit heavier than the element's mean mass m, whether or not it has one, ln β = (K/kT − 3/2)/(m + 1), to first order in the mass. For the first site below at 300 K that is (42.695/25.852 − 1.5)/(50.94 + 1) = 2.92×10⁻³. Between two phases at equilibrium the difference of their 1000 ln β is the vibrational part of the fractionation, per thousand. In the heaviest elements the nucleus's size matters more.

| Element | Atoms | Nearest neighbour (Å) | K at 20 K (meV) | K at 300 K | K at 600 K | Force constant (N/m) | 1000 ln β at 300 K | At 600 K |
| --- | --- | --- | --- | --- | --- | --- | --- | --- |
| V | 1 | 2.239 | 20.833 | 42.695 | 79.551 | 162 | 2.92 | 0.74 |
| V | 1 | 2.578 | 18.780 | 41.939 | 79.159 | 130 | 2.35 | 0.60 |
| V | 1 | 2.241 | 20.898 | 42.718 | 79.562 | 163 | 2.93 | 0.75 |
| V | 1 | 2.569 | 16.836 | 41.332 | 78.849 | 105 | 1.90 | 0.48 |
| V | 1 | 2.429 | 18.699 | 41.937 | 79.159 | 130 | 2.35 | 0.60 |
| V | 1 | 2.241 | 18.356 | 41.904 | 79.144 | 129 | 2.33 | 0.59 |
| V | 1 | 2.239 | 18.352 | 41.903 | 79.143 | 129 | 2.33 | 0.59 |
| V | 1 | 2.426 | 18.673 | 41.928 | 79.155 | 130 | 2.35 | 0.60 |
| V | 1 | 2.570 | 16.821 | 41.328 | 78.847 | 105 | 1.90 | 0.48 |
| Sn | 1 | 2.716 | 11.216 | 40.005 | 78.175 | 117 | 0.40 | 0.10 |
| Sn | 1 | 2.715 | 11.190 | 40.001 | 78.172 | 116 | 0.40 | 0.10 |
| Ac | 1 | 3.401 | 7.146 | 39.252 | 77.793 | 86 | 0.08 | 0.02 |

## Limits

The motion is harmonic, so the peaks are symmetric. These values have no error bar of their own. As relaxed in the potential, S11 has only the symmetry P1 within the tolerance used, so tensors' entries that DFT's R-3m forbids, and small differences between its equal sites, shouldn't be trusted. This potential isn't exactly invariant under rotation, so that need not be a real distortion. The potential has no spins, so magnetic order, its heat capacity and its coupling to the lattice are left out. The list of V–V contacts stops at a gap after 2.707 Å. The next, at 2.908 Å, is still a close one, so the count doesn't give the coordination number. No neutron scattering length is tabulated for Ac in pymatgen, so no G(r) is given for neutrons.
